# The search for the structures of KGdAl8O14

The nominal charges in KGdAl8O14 are K +1, Gd +3, Al +3 and O -2. A search relaxed 30411 starts, in cells of up to 48 atoms, and found 2565 distinct states, numbered from the lowest. These energies come from a learned interatomic potential, not from DFT, and are for static structures at zero pressure. They are in meV per atom above the lowest state. A structure is given by its space group, its conventional cell in Å and degrees, and one atom of each site, with its Wyckoff position and fractional coordinates. Wave vectors and meshes refer to the primitive cell that was calculated, which isn't always the one printed. An atom's neighbours are those within 1.2 times the distance of its nearest, with each distance scaled by the two atoms' covalent radii, and any within the sum of those radii.

## The course of the search

Of the states, 6 lie within 5 meV/atom of the lowest, 13 within 10, 63 within 25, 279 within 50 and 1199 within 100. After the first search, 3 more lineages each began from starts of their own, and then all were merged. Before the merger the first search ended at +3.2 meV/atom, and the others at +1.8, 0.0 and +1.8. No start reached the lowest state directly: it came from changing or reordering another, so a lower state may well exist. Within 50 meV/atom of it, starts reached 279 states, 130 of them only once and 22 twice. By the Chao1 estimate about 365 more in that range were missed.

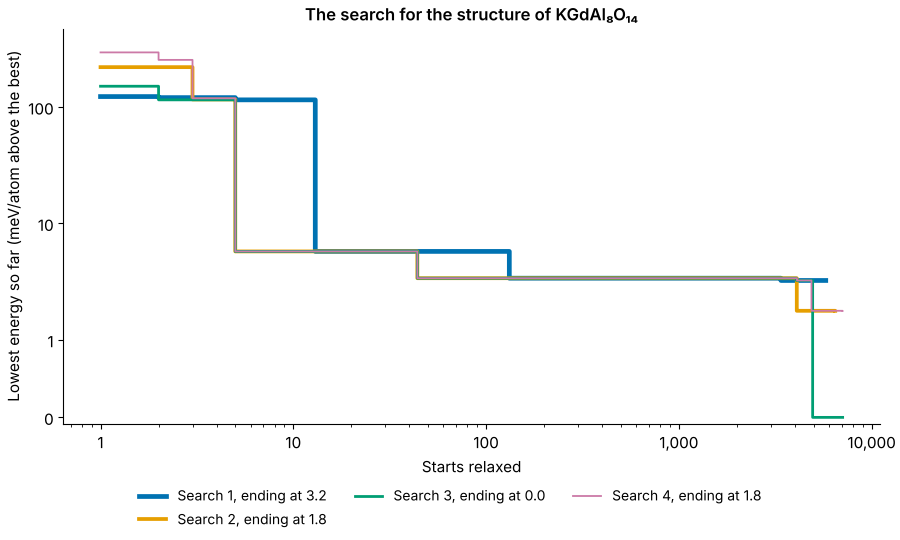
The lowest energy against the number of starts in 4 independent searches, which ended at 3.2, 1.8, 0.0 and 1.8 meV/atom above the lowest state. They were then merged, and 3,960 more starts, not shown, found nothing lower. The energy axis is linear up to 1 meV/atom and logarithmic above.

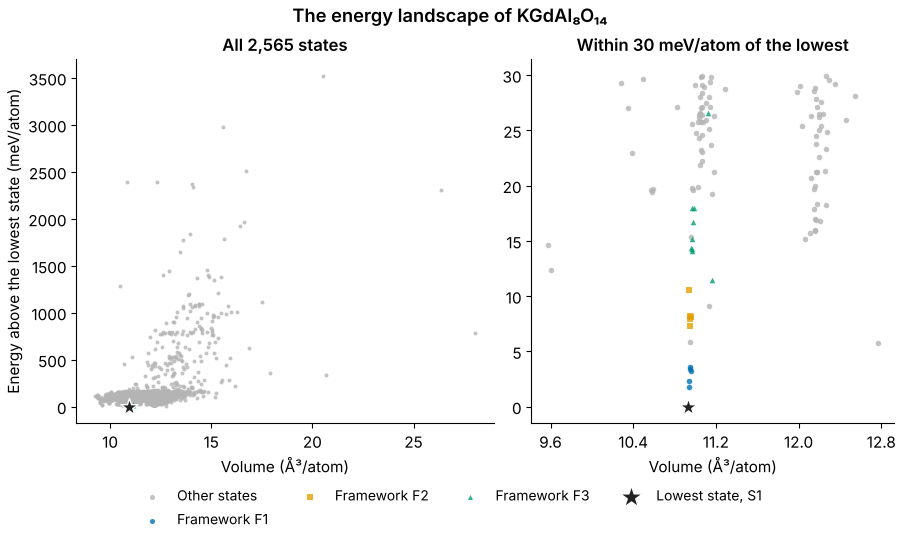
The energy and volume of the 2,565 states that the search relaxed fully, of which 114 lie within 30 meV/atom of the lowest. The lowest, S1, has space group P21/m and 10.93 Å³/atom. Only the lower starts were followed to the end, so high states are under-counted. A framework's colour marks any state that loosely matches its geometry, in a cell of any size.

## The low-lying structures

S1, with 48 atoms in the cell that was calculated:
P21/m; a 4.841, b 12.935, c 8.379, α 90.0, β 90.1, γ 90.0
K 2e 0.492 0.250 0.835
Gd 2e 0.006 0.250 0.323
Al 4f 0.999 0.118 0.005
Al 4f 0.492 0.004 0.165
Al 4f 0.503 0.117 0.493
Al 4f 0.006 0.008 0.668
O 2e 0.022 0.250 0.046
O 4f 0.832 0.083 0.828
O 4f 0.659 0.576 0.005
O 4f 0.657 0.576 0.333
O 2e 0.487 0.250 0.460
O 4f 0.304 0.082 0.324
O 4f 0.140 0.589 0.504
O 4f 0.178 0.587 0.816
K has 9 O at 2.72–3.14 Å; Gd has 9 O at 2.32–2.76 Å; Al has 4 or 6 O at 1.74–1.97 Å.
Volume 10.93 Å³/atom. Energy 0.0 meV/atom.
By those neighbours, the K polyhedra share corners with one another and form chains; the Gd polyhedra share corners with one another and form chains; the Al polyhedra share corners and edges with one another and form a three-dimensional network. All the bonds between cations and anions together form a three-dimensional network.

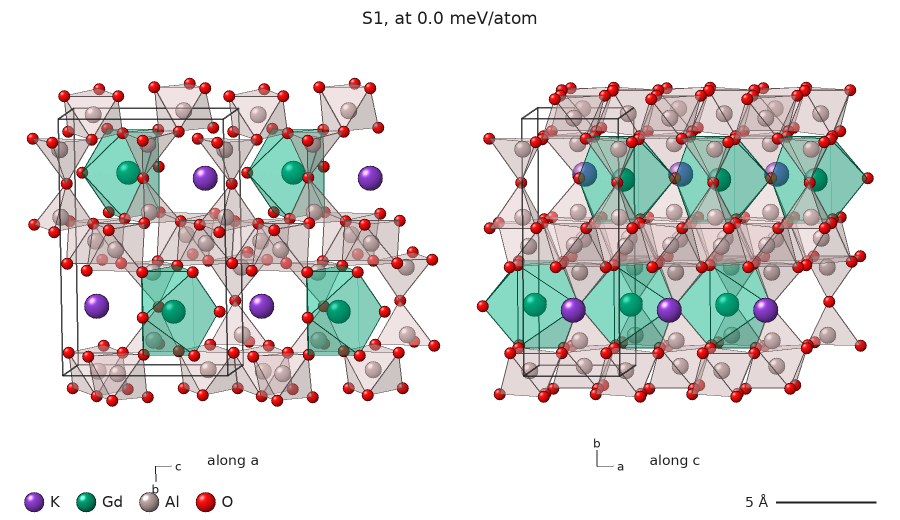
S1, at 0.0 meV/atom, seen along a (left) and along c (right), with its conventional cell outlined. Polyhedra are drawn round Gd and Al, and the bonds of K are left out.

S2, with 48 atoms in the cell that was calculated:
P-1; a 4.837, b 8.383, c 13.810, α 72.5, β 79.9, γ 89.9
K 2i 0.124 0.788 0.750
Gd 2i 0.640 0.300 0.751
Al 2i 0.699 0.690 0.618
Al 2i 0.940 0.936 0.117
Al 2i 0.815 0.809 0.381
Al 2i 0.248 0.581 0.505
Al 2i 0.490 0.165 0.007
Al 2i 0.251 0.921 0.494
Al 2i 0.441 0.445 0.119
Al 2i 0.005 0.663 0.004
O 2i 0.093 0.159 0.751
O 2i 0.063 0.715 0.574
O 2i 0.121 0.131 0.074
O 2i 0.627 0.287 0.082
O 2i 0.536 0.879 0.578
O 2i 0.038 0.033 0.583
O 2i 0.596 0.952 0.089
O 2i 0.444 0.788 0.407
O 2i 0.366 0.360 0.912
O 2i 0.845 0.217 0.918
O 2i 0.650 0.581 0.749
O 2i 0.019 0.385 0.586
O 2i 0.543 0.533 0.580
O 2i 0.121 0.457 0.076
K has 9 O at 2.69–3.12 Å; Gd has 8 O at 2.35–2.69 Å; Al has 4 or 6 O at 1.73–1.99 Å.
Volume 10.94 Å³/atom. Energy +1.8 meV/atom.
By those neighbours, the K polyhedra share corners with one another and form chains; no two Gd share an anion; the Al polyhedra share corners and edges with one another and form a three-dimensional network. All the bonds between cations and anions together form a three-dimensional network.

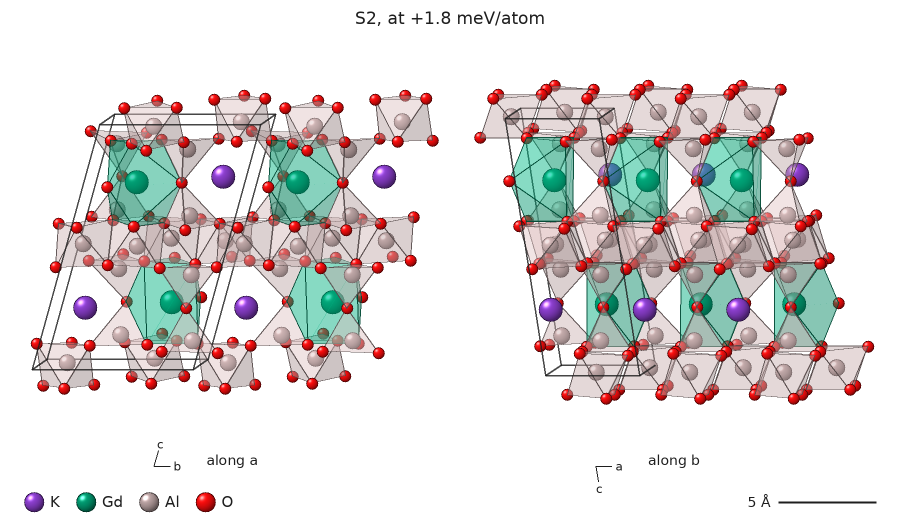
S2, at +1.8 meV/atom, seen along a (left) and along b (right), with its conventional cell outlined. Polyhedra are drawn round Gd and Al, and the bonds of K are left out.

S3, with 48 atoms in the cell that was calculated:
P-1; a 4.836, b 8.379, c 13.800, α 107.4, β 99.8, γ 90.0
K 2i 0.380 0.212 0.250
Gd 2i 0.882 0.699 0.250
Al 2i 0.811 0.309 0.118
Al 2i 0.562 0.065 0.617
Al 2i 0.695 0.192 0.882
Al 2i 0.252 0.419 0.006
Al 2i 0.010 0.837 0.507
Al 2i 0.245 0.079 0.995
Al 2i 0.054 0.555 0.618
Al 2i 0.494 0.336 0.504
O 2i 0.362 0.834 0.251
O 2i 0.621 0.468 0.080
O 2i 0.380 0.870 0.576
O 2i 0.871 0.713 0.581
O 2i 0.119 0.966 0.083
O 2i 0.647 0.787 0.090
O 2i 0.904 0.047 0.587
O 2i 0.135 0.285 0.076
O 2i 0.137 0.642 0.413
O 2i 0.655 0.783 0.416
O 2i 0.613 0.120 0.078
O 2i 0.877 0.419 0.249
O 2i 0.102 0.615 0.085
O 2i 0.377 0.543 0.577
K has 9 O at 2.71–3.17 Å; Gd has 9 O at 2.34–2.76 Å; Al has 4 or 6 O at 1.74–1.97 Å.
Volume 10.94 Å³/atom. Energy +2.3 meV/atom.
By those neighbours, the K polyhedra share corners with one another and form chains; the Gd polyhedra share corners with one another and form chains; the Al polyhedra share corners and edges with one another and form a three-dimensional network. All the bonds between cations and anions together form a three-dimensional network.

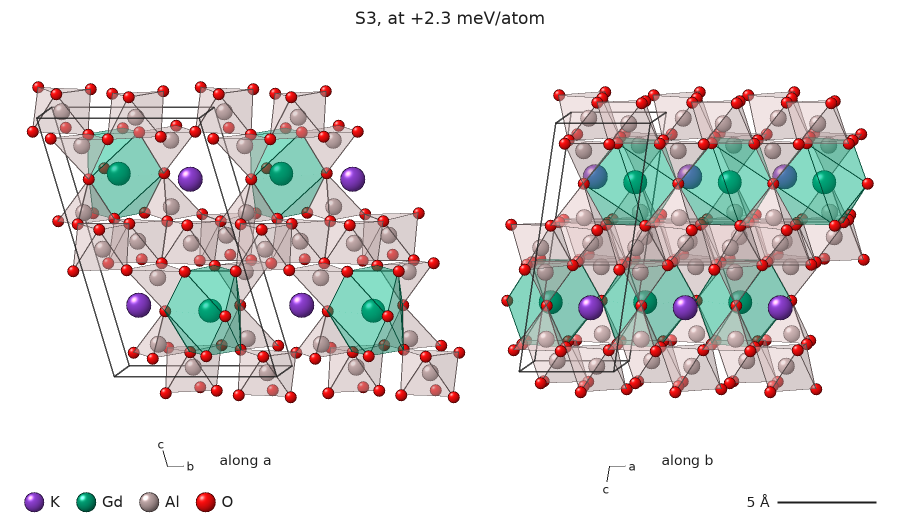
S3, at +2.3 meV/atom, seen along a (left) and along b (right), with its conventional cell outlined. Polyhedra are drawn round Gd and Al, and the bonds of K are left out.

S4, with 48 atoms in the cell that was calculated:
Cm; a 9.686, b 25.870, c 4.846, α 90.0, β 120.0, γ 90.0
K 4b 0.500 0.750 0.001
Gd 2a 0.335 0.000 0.356
Gd 2a 0.833 0.000 0.314
Al 4b 0.666 0.933 0.668
Al 4b 0.667 0.683 0.667
Al 4b 0.667 0.816 0.668
Al 4b 0.667 0.566 0.666
Al 4b 0.501 0.882 0.002
Al 4b 0.834 0.624 0.335
Al 4b 0.833 0.876 0.333
Al 4b 0.500 0.617 0.000
O 2a 0.168 0.000 0.634
O 4b 0.667 0.750 0.667
O 4b 0.673 0.923 0.035
O 4b 0.836 0.657 0.002
O 4b 0.000 0.658 0.674
O 4b 0.844 0.925 0.655
O 4b 0.982 0.924 0.310
O 4b 0.663 0.657 0.327
O 4b 0.664 0.842 0.329
O 4b 0.984 0.576 0.312
O 4b 0.846 0.577 0.659
O 4b 0.001 0.844 0.674
O 4b 0.837 0.843 0.000
O 4b 0.672 0.574 0.034
O 2a 0.662 0.000 0.694
K has 9 O at 2.80–2.89 Å; Gd has 8 O at 2.44–2.82 Å; Al has 4 or 6 O at 1.71–1.98 Å.
Volume 10.96 Å³/atom. Energy +3.2 meV/atom.
By those neighbours, the K polyhedra share corners with one another and form sheets; the Gd polyhedra share corners with one another and form chains; the Al polyhedra share corners and edges with one another and form a three-dimensional network. All the bonds between cations and anions together form a three-dimensional network.

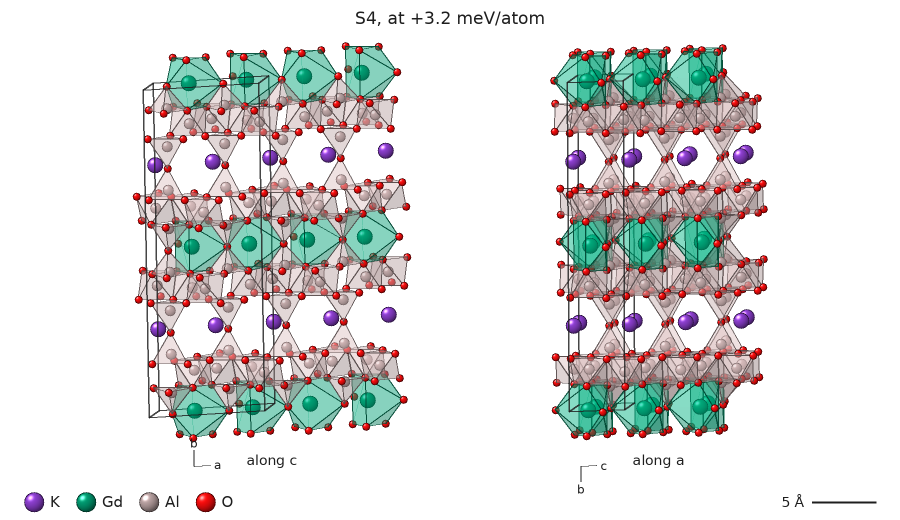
S4, at +3.2 meV/atom, seen along c (left) and along a (right), with its conventional cell outlined. Polyhedra are drawn round Gd and Al, and the bonds of K are left out.

S5, with 24 atoms in the cell that was calculated:
P-6; a 4.843, b 4.843, c 12.938, α 90.0, β 90.0, γ 120.0
K 1b 0.000 0.000 0.500
Gd 1e 0.667 0.333 0.000
Al 2h 0.333 0.667 0.867
Al 2h 0.333 0.667 0.367
Al 2g 0.000 0.000 0.764
Al 2i 0.667 0.333 0.248
O 1c 0.333 0.667 0.000
O 1d 0.333 0.667 0.500
O 6l 0.345 0.310 0.849
O 6l 0.673 0.673 0.314
K has 9 O at 2.80–2.88 Å; Gd has 9 O at 2.47–2.80 Å; Al has 4 or 6 O at 1.72–1.95 Å.
Volume 10.95 Å³/atom. Energy +3.4 meV/atom.
By those neighbours, the K polyhedra share corners with one another and form sheets; the Gd polyhedra share corners with one another and form sheets; the Al polyhedra share corners and edges with one another and form a three-dimensional network. All the bonds between cations and anions together form a three-dimensional network.

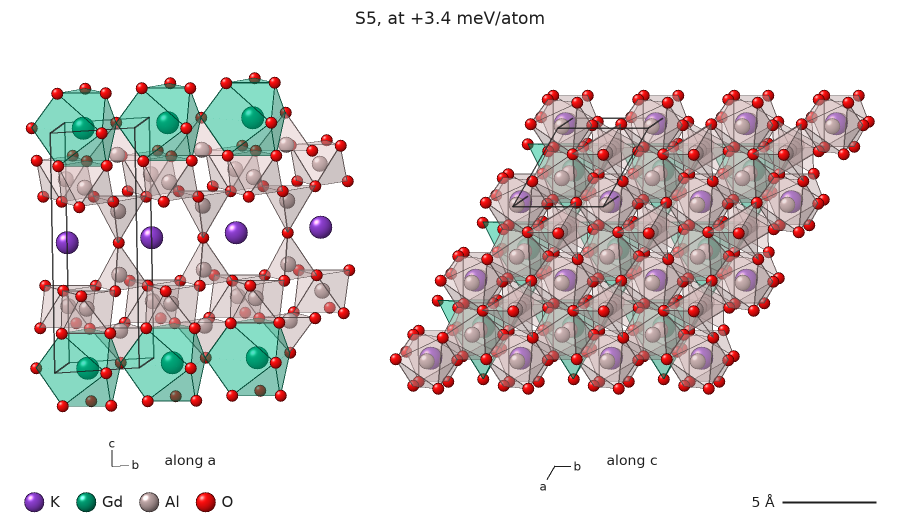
S5, at +3.4 meV/atom, seen along a (left) and along c (right), with its conventional cell outlined. Polyhedra are drawn round Gd and Al, and the bonds of K are left out.

S6, with 48 atoms in the cell that was calculated:
P21/m; a 4.832, b 12.960, c 8.390, α 90.0, β 90.0, γ 90.0
K 2e 0.245 0.250 0.589
Gd 2e 0.731 0.250 0.077
Al 4f 0.742 0.382 0.751
Al 4f 0.742 0.618 0.749
Al 4f 0.250 0.495 0.916
Al 4f 0.252 0.506 0.582
O 2e 0.725 0.250 0.794
O 4f 0.925 0.422 0.583
O 4f 0.600 0.926 0.252
O 4f 0.579 0.918 0.573
O 4f 0.562 0.585 0.928
O 4f 0.899 0.093 0.242
O 4f 0.917 0.080 0.927
O 2e 0.295 0.250 0.218
K has 9 O at 2.70–3.12 Å; Gd has 8 O at 2.38–2.69 Å; Al has 4 or 6 O at 1.74–2.00 Å.
Volume 10.95 Å³/atom. Energy +3.6 meV/atom.
By those neighbours, the K polyhedra share corners with one another and form chains; no two Gd share an anion; the Al polyhedra share corners and edges with one another and form a three-dimensional network. All the bonds between cations and anions together form a three-dimensional network.

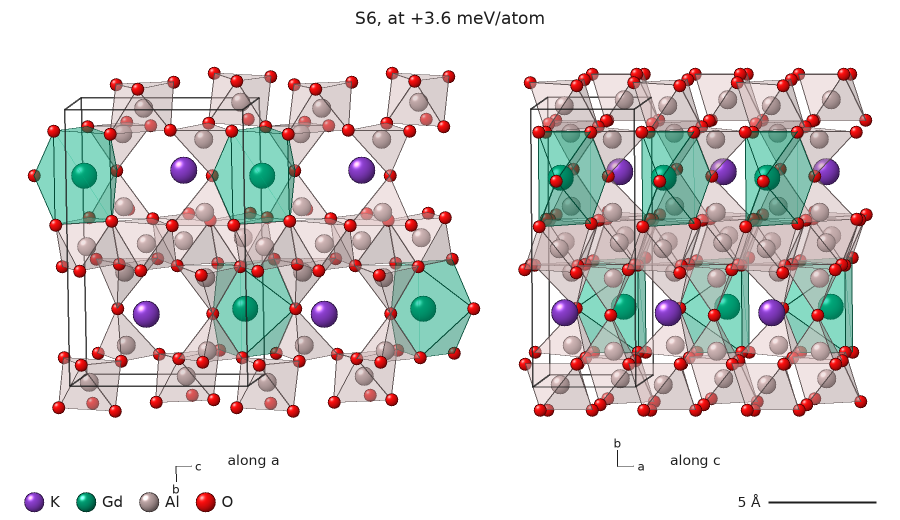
S6, at +3.6 meV/atom, seen along a (left) and along c (right), with its conventional cell outlined. Polyhedra are drawn round Gd and Al, and the bonds of K are left out.

S7, with 24 atoms in the cell that was calculated:
C2; a 12.929, b 9.000, c 5.516, α 90.0, β 107.3, γ 90.0
K 2a 0.000 0.695 0.000
Gd 2b 0.000 0.322 0.500
Al 4c 0.166 0.585 0.540
Al 4c 0.836 0.412 0.958
Al 4c 0.379 0.444 0.493
Al 4c 0.621 0.560 0.006
O 4c 0.309 0.558 0.659
O 4c 0.890 0.519 0.230
O 4c 0.884 0.242 0.101
O 2a 0.000 0.979 0.000
O 2b 0.000 0.038 0.500
O 4c 0.883 0.445 0.696
O 4c 0.129 0.761 0.436
O 4c 0.304 0.455 0.157
K has 7 O at 2.56–2.94 Å; Gd has 7 O at 2.38–2.56 Å; Al has 4 O at 1.70–1.82 Å.
Volume 12.77 Å³/atom. Energy +5.7 meV/atom.
By those neighbours, no two K share an anion; no two Gd share an anion; the Al polyhedra share corners with one another and form a three-dimensional network. All the bonds between cations and anions together form a three-dimensional network.

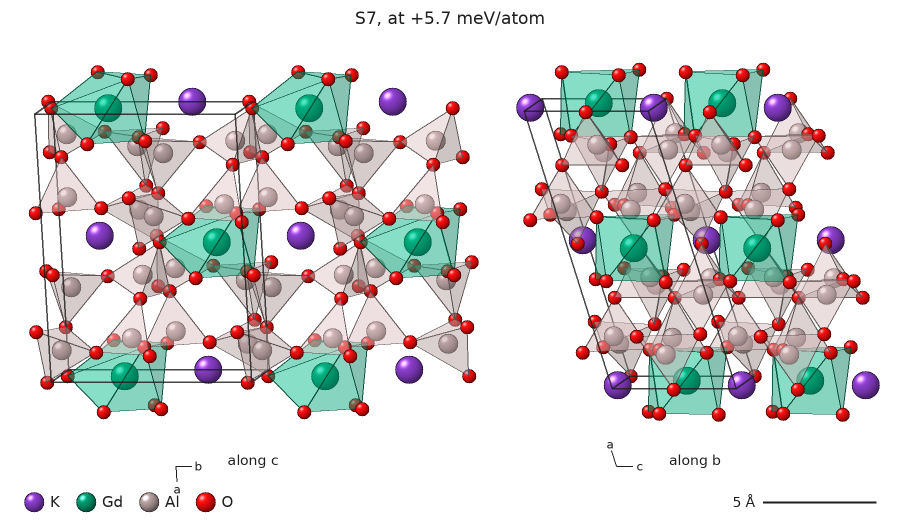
S7, at +5.7 meV/atom, seen along c (left) and along b (right), with its conventional cell outlined. Polyhedra are drawn round Gd and Al, and the bonds of K are left out.

S8, with 48 atoms in the cell that was calculated:
P-6; a 4.841, b 4.841, c 25.903, α 90.0, β 90.0, γ 120.0
K 1a 0.000 0.000 0.000
K 1f 0.667 0.333 0.500
Gd 2g 0.000 0.000 0.750
Al 2h 0.333 0.667 0.566
Al 2h 0.333 0.667 0.816
Al 2h 0.333 0.667 0.683
Al 2h 0.333 0.667 0.934
Al 2g 0.000 0.000 0.626
Al 2i 0.667 0.333 0.869
Al 2i 0.667 0.333 0.632
Al 2g 0.000 0.000 0.872
O 1c 0.333 0.667 0.000
O 2h 0.333 0.667 0.750
O 6l 0.667 0.660 0.593
O 6l 0.324 0.300 0.826
O 6l 0.977 0.678 0.674
O 6l 0.335 0.004 0.907
O 1d 0.333 0.667 0.500
K has 9 O at 2.79–2.90 Å; Gd has 9 O at 2.47–2.80 Å; Al has 4 or 6 O at 1.72–1.95 Å.
Volume 10.95 Å³/atom. Energy +5.8 meV/atom.
By those neighbours, the K polyhedra share corners with one another and form sheets; the Gd polyhedra share corners with one another and form sheets; the Al polyhedra share corners and edges with one another and form a three-dimensional network. All the bonds between cations and anions together form a three-dimensional network.

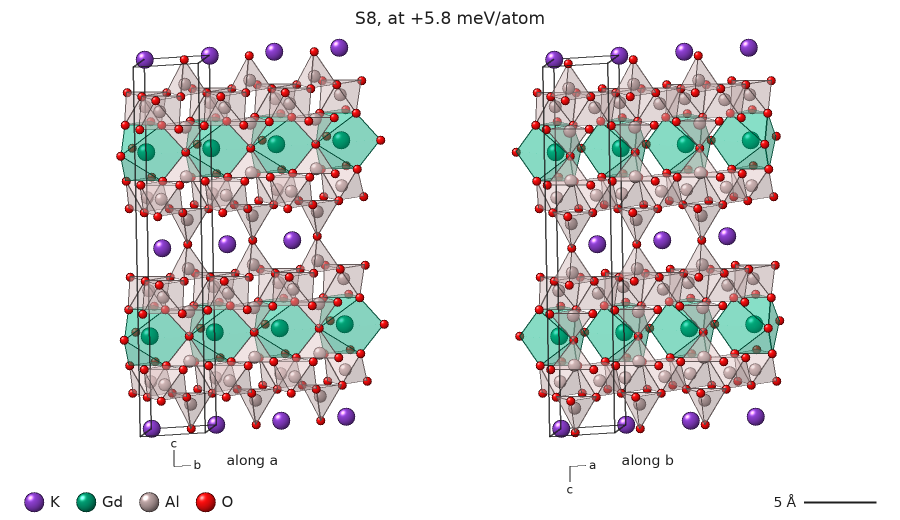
S8, at +5.8 meV/atom, seen along a (left) and along b (right), with its conventional cell outlined. Polyhedra are drawn round Gd and Al, and the bonds of K are left out.

S9, with 48 atoms in the cell that was calculated:
C2; a 26.407, b 8.378, c 4.831, α 90.0, β 100.4, γ 90.0
K 4c 0.625 0.844 0.626
Gd 4c 0.625 0.331 0.111
Al 4c 0.691 0.010 0.183
Al 4c 0.941 0.007 0.441
Al 4c 0.809 0.000 0.303
Al 4c 0.751 0.171 0.760
Al 2a 0.000 0.841 0.000
Al 4c 0.750 0.837 0.741
Al 2a 0.000 0.179 0.000
Al 4c 0.940 0.508 0.941
Al 2b 0.000 0.342 0.500
Al 2b 0.000 0.672 0.500
O 4c 0.624 0.473 0.659
O 4c 0.713 0.002 0.862
O 4c 0.960 0.833 0.279
O 4c 0.957 0.689 0.786
O 4c 0.712 0.837 0.373
O 4c 0.710 0.678 0.874
O 4c 0.955 0.002 0.813
O 4c 0.797 0.000 0.648
O 4c 0.791 0.682 0.609
O 4c 0.794 0.824 0.098
O 4c 0.626 0.050 0.101
O 4c 0.958 0.334 0.785
O 4c 0.962 0.178 0.289
O 4c 0.962 0.508 0.304
K has 9 O at 2.68–3.11 Å; Gd has 8 O at 2.35–2.69 Å; Al has 4 or 6 O at 1.74–2.01 Å.
Volume 10.95 Å³/atom. Energy +7.3 meV/atom.
By those neighbours, the K polyhedra share corners with one another and form chains; no two Gd share an anion; the Al polyhedra share corners and edges with one another and form a three-dimensional network. All the bonds between cations and anions together form a three-dimensional network.

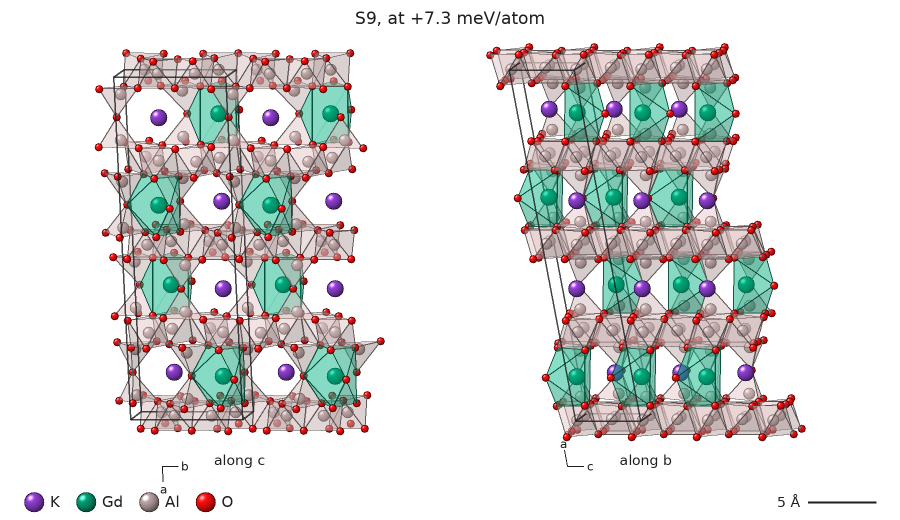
S9, at +7.3 meV/atom, seen along c (left) and along b (right), with its conventional cell outlined. Polyhedra are drawn round Gd and Al, and the bonds of K are left out.

S10, with 48 atoms in the cell that was calculated:
P21; a 8.068, b 8.376, c 8.122, α 90.0, β 106.8, γ 90.0
K 2a 0.376 0.073 0.375
Gd 2a 0.881 0.088 0.876
Al 2a 0.503 0.740 0.239
Al 2a 0.759 0.241 0.497
Al 2a 0.009 0.744 0.744
Al 2a 0.256 0.246 0.989
Al 2a 0.878 0.906 0.376
Al 2a 0.628 0.414 0.128
Al 2a 0.375 0.577 0.873
Al 2a 0.126 0.076 0.620
O 2a 0.361 0.744 0.027
O 2a 0.373 0.424 0.051
O 2a 0.873 0.741 0.534
O 2a 0.881 0.065 0.545
O 2a 0.635 0.572 0.291
O 2a 0.128 0.566 0.804
O 2a 0.120 0.928 0.797
O 2a 0.634 0.911 0.283
O 2a 0.660 0.223 0.661
O 2a 0.095 0.250 0.094
O 2a 0.370 0.744 0.717
O 2a 0.106 0.237 0.780
O 2a 0.119 0.916 0.461
O 2a 0.615 0.574 0.959
K has 9 O at 2.72–3.09 Å; Gd has 9 O at 2.39–2.84 Å; Al has 4 or 6 O at 1.74–1.97 Å.
Volume 10.95 Å³/atom. Energy +7.9 meV/atom.
By those neighbours, the K polyhedra share corners with one another and form chains; the Gd polyhedra share corners with one another and form chains; the Al polyhedra share corners and edges with one another and form a three-dimensional network. All the bonds between cations and anions together form a three-dimensional network.

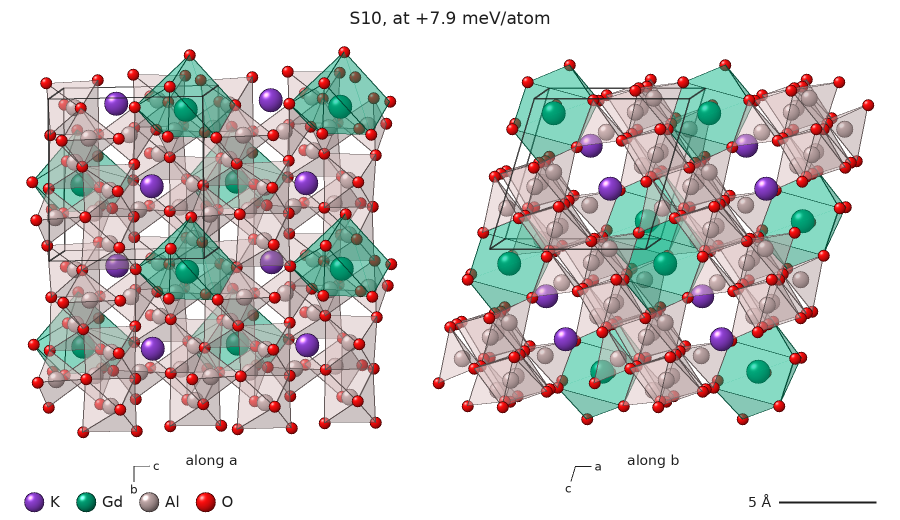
S10, at +7.9 meV/atom, seen along a (left) and along b (right), with its conventional cell outlined. Polyhedra are drawn round Gd and Al, and the bonds of K are left out.

S11, with 48 atoms in the cell that was calculated:
Cm; a 9.678, b 25.925, c 4.842, α 90.0, β 120.0, γ 90.0
K 4b 0.000 0.750 0.000
Gd 2a 0.001 0.000 0.022
Gd 2a 0.500 0.000 0.981
Al 4b 0.333 0.933 0.335
Al 4b 0.333 0.683 0.333
Al 4b 0.333 0.816 0.335
Al 4b 0.333 0.566 0.333
Al 4b 0.167 0.880 0.668
Al 4b 0.000 0.622 0.000
Al 4b 0.001 0.878 0.001
Al 4b 0.166 0.619 0.667
O 2a 0.333 0.000 0.364
O 4b 0.333 0.750 0.334
O 4b 0.013 0.924 0.327
O 4b 0.333 0.657 0.996
O 4b 0.003 0.658 0.670
O 4b 0.151 0.925 0.978
O 4b 0.338 0.923 0.701
O 4b 0.166 0.657 0.336
O 4b 0.165 0.842 0.334
O 4b 0.338 0.574 0.700
O 4b 0.149 0.576 0.975
O 4b 0.002 0.843 0.670
O 4b 0.333 0.842 0.998
O 4b 0.011 0.575 0.322
O 2a 0.831 0.000 0.298
K has 9 O at 2.79–2.91 Å; Gd has 8 O at 2.44–2.78 Å; Al has 4 or 6 O at 1.72–1.97 Å.
Volume 10.96 Å³/atom. Energy +8.1 meV/atom.
By those neighbours, the K polyhedra share corners with one another and form sheets; the Gd polyhedra share corners with one another and form chains; the Al polyhedra share corners and edges with one another and form a three-dimensional network. All the bonds between cations and anions together form a three-dimensional network.

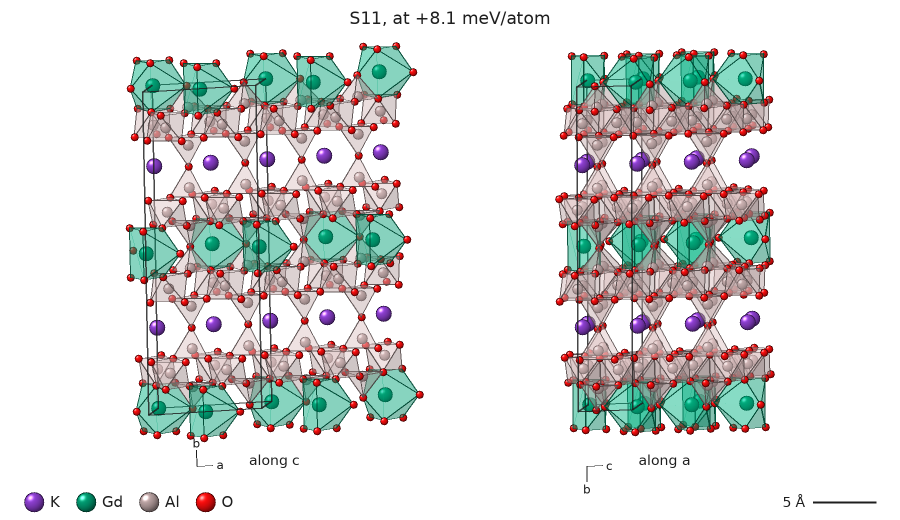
S11, at +8.1 meV/atom, seen along c (left) and along a (right), with its conventional cell outlined. Polyhedra are drawn round Gd and Al, and the bonds of K are left out.

S12, with 24 atoms in the cell that was calculated:
P-6; a 4.839, b 4.839, c 12.965, α 90.0, β 90.0, γ 120.0
K 1b 0.000 0.000 0.500
Gd 1a 0.000 0.000 0.000
Al 2i 0.667 0.333 0.133
Al 2i 0.667 0.333 0.632
Al 2h 0.333 0.667 0.239
Al 2g 0.000 0.000 0.756
O 1e 0.667 0.333 0.000
O 1f 0.667 0.333 0.500
O 6l 0.024 0.323 0.151
O 6l 0.666 0.996 0.686
K has 9 O at 2.79–2.90 Å; Gd has 9 O at 2.48–2.79 Å; Al has 4 or 6 O at 1.72–1.95 Å.
Volume 10.95 Å³/atom. Energy +8.2 meV/atom.
By those neighbours, the K polyhedra share corners with one another and form sheets; the Gd polyhedra share corners with one another and form sheets; the Al polyhedra share corners and edges with one another and form a three-dimensional network. All the bonds between cations and anions together form a three-dimensional network.

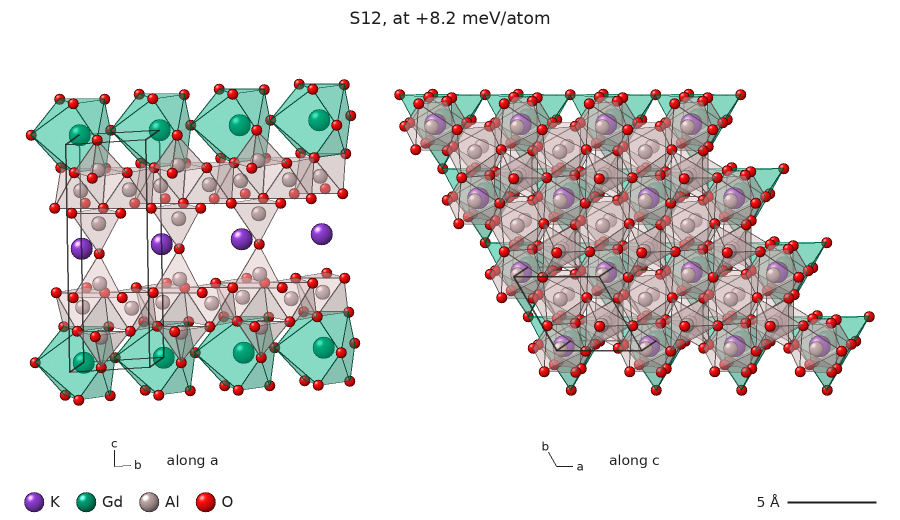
S12, at +8.2 meV/atom, seen along a (left) and along c (right), with its conventional cell outlined. Polyhedra are drawn round Gd and Al, and the bonds of K are left out.

S13, with 48 atoms in the cell that was calculated:
P-1; a 5.658, b 9.325, c 10.351, α 84.4, β 80.4, γ 85.0
K 2i 0.281 0.924 0.928
Gd 2i 0.716 0.591 0.607
Al 2i 0.644 0.918 0.410
Al 2i 0.010 0.276 0.724
Al 2i 0.814 0.963 0.724
Al 2i 0.212 0.557 0.796
Al 2i 0.166 0.774 0.545
Al 2i 0.836 0.725 0.977
Al 2i 0.486 0.255 0.757
Al 2i 0.679 0.423 0.917
O 2i 0.040 0.086 0.670
O 2i 0.530 0.060 0.725
O 2i 0.822 0.886 0.882
O 2i 0.799 0.763 0.142
O 2i 0.351 0.914 0.522
O 2i 0.317 0.667 0.657
O 2i 0.613 0.611 0.962
O 2i 0.864 0.815 0.620
O 2i 0.265 0.755 0.156
O 2i 0.134 0.651 0.429
O 2i 0.488 0.453 0.778
O 2i 0.953 0.478 0.772
O 2i 0.130 0.635 0.947
O 2i 0.671 0.715 0.392
K has 7 O at 2.61–3.01 Å; Gd has 6 O at 2.30–2.45 Å; Al has 4 to 6 O at 1.72–2.04 Å.
Volume 11.13 Å³/atom. Energy +9.1 meV/atom.
By those neighbours, the K polyhedra share corners and edges with one another and form chains; no two Gd share an anion; the Al polyhedra share corners and edges with one another and form a three-dimensional network. All the bonds between cations and anions together form a three-dimensional network.

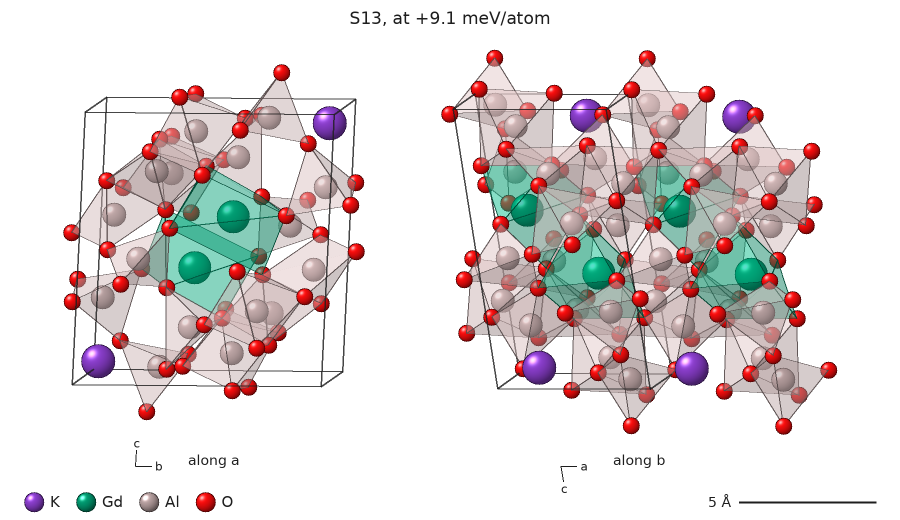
S13, at +9.1 meV/atom, seen along a (left) and along b (right), with its conventional cell outlined. Polyhedra are drawn round Gd and Al, and the bonds of K are left out.

S14, with 24 atoms in the cell that was calculated:
P1; a 4.825, b 6.497, c 8.377, α 90.1, β 90.0, γ 90.1
K 0.250 0.998 0.916
Gd 0.744 0.997 0.435
Al 0.754 0.735 0.755
Al 0.249 0.735 0.256
Al 0.746 0.262 0.754
Al 0.253 0.263 0.256
Al 0.250 0.498 0.590
Al 0.750 0.499 0.086
Al 0.250 0.498 0.922
Al 0.751 0.499 0.420
O 0.410 0.651 0.755
O 0.423 0.655 0.085
O 0.434 0.662 0.430
O 0.575 0.333 0.929
O 0.609 0.325 0.260
O 0.578 0.327 0.572
O 0.925 0.663 0.929
O 0.923 0.669 0.573
O 0.078 0.341 0.085
O 0.068 0.337 0.429
O 0.258 0.999 0.296
O 0.748 0.998 0.712
O 0.090 0.345 0.754
O 0.893 0.676 0.260
K has 9 O at 2.68–3.18 Å; Gd has 9 O at 2.33–2.74 Å; Al has 4 or 6 O at 1.74–1.98 Å.
Volume 10.94 Å³/atom. Energy +10.5 meV/atom.
By those neighbours, the K polyhedra share corners with one another and form chains; the Gd polyhedra share corners with one another and form chains; the Al polyhedra share corners and edges with one another and form a three-dimensional network. All the bonds between cations and anions together form a three-dimensional network.

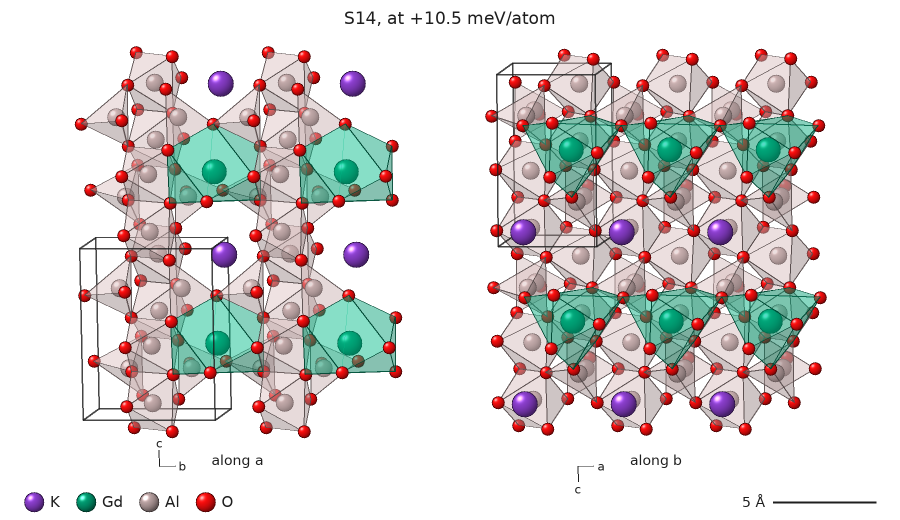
S14, at +10.5 meV/atom, seen along a (left) and along b (right), with its conventional cell outlined. Polyhedra are drawn round Gd and Al, and the bonds of K are left out.

S15, with 48 atoms in the cell that was calculated:
Cm; a 9.768, b 26.084, c 4.828, α 90.0, β 119.4, γ 90.0
K 4b 0.753 0.749 0.996
Gd 2a 0.387 0.000 0.635
Gd 2a 0.788 0.000 0.032
Al 4b 0.086 0.682 0.337
Al 4b 0.587 0.937 0.369
Al 4b 0.907 0.627 0.646
Al 4b 0.763 0.876 0.005
Al 4b 0.584 0.686 0.322
Al 4b 0.087 0.933 0.336
Al 4b 0.423 0.622 0.671
Al 4b 0.249 0.880 0.996
O 4b 0.585 0.752 0.335
O 2a 0.585 0.000 0.503
O 4b 0.920 0.656 0.001
O 4b 0.405 0.921 0.348
O 4b 0.589 0.943 0.010
O 4b 0.087 0.656 0.683
O 4b 0.756 0.664 0.322
O 4b 0.268 0.921 0.685
O 2a 0.089 0.000 0.325
O 4b 0.412 0.663 0.984
O 4b 0.907 0.922 0.325
O 4b 0.086 0.916 0.987
O 4b 0.587 0.658 0.659
O 4b 0.250 0.655 0.329
O 4b 0.768 0.922 0.710
K has 9 O at 2.72–2.99 Å; Gd has 8 O at 2.31–2.57 Å; Al has 4 to 6 O at 1.71–1.97 Å.
Volume 11.16 Å³/atom. Energy +11.5 meV/atom.
By those neighbours, the K polyhedra share corners with one another and form sheets; the Gd polyhedra share corners and faces with one another and form chains; the Al polyhedra share corners and edges with one another and form a three-dimensional network. All the bonds between cations and anions together form a three-dimensional network.

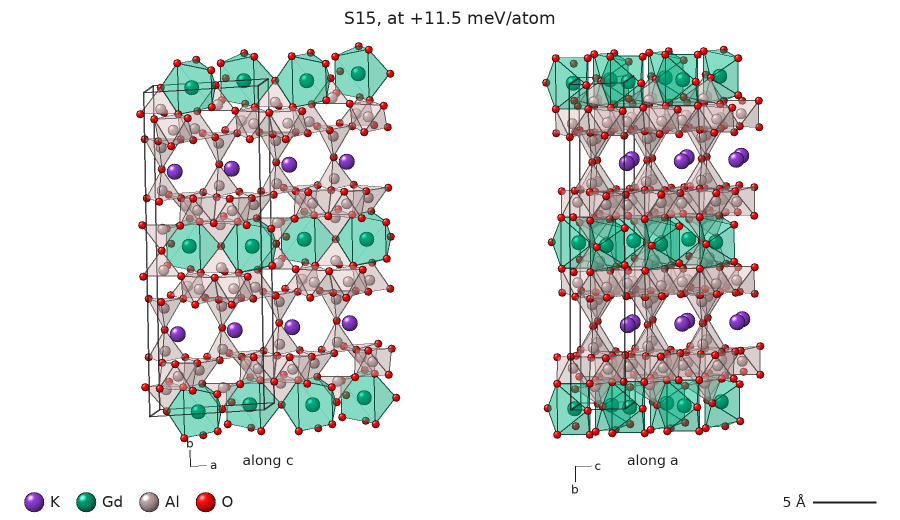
S15, at +11.5 meV/atom, seen along c (left) and along a (right), with its conventional cell outlined. Polyhedra are drawn round Gd and Al, and the bonds of K are left out.

S16, with 24 atoms in the cell that was calculated:
Cm; a 5.431, b 15.486, c 6.098, α 90.0, β 115.9, γ 90.0
K 2a 0.364 0.000 0.734
Gd 2a 0.689 0.000 0.303
Al 4b 0.490 0.187 0.999
Al 4b 0.490 0.250 0.496
Al 4b 0.864 0.115 0.746
Al 4b 0.131 0.115 0.263
O 4b 0.623 0.258 0.258
O 4b 0.359 0.257 0.738
O 4b 0.497 0.130 0.493
O 4b 0.982 0.130 0.493
O 4b 0.752 0.118 0.005
O 4b 0.233 0.118 0.003
O 2a 0.844 0.000 0.697
O 2a 0.106 0.000 0.280
K has 11 O at 2.50–2.80 Å; Gd has 4 O at 2.17–2.52 Å; Al has 4 or 6 O at 1.76–1.99 Å.
Volume 9.61 Å³/atom. Energy +12.3 meV/atom.
By those neighbours, the K polyhedra share corners with one another and form chains; no two Gd share an anion; the Al polyhedra share corners and edges with one another and form a three-dimensional network. All the bonds between cations and anions together form a three-dimensional network.

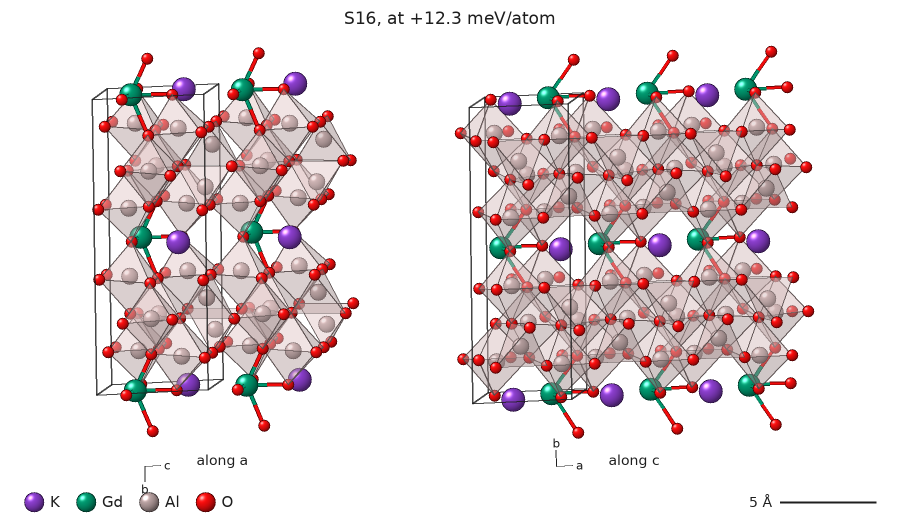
S16, at +12.3 meV/atom, seen along a (left) and along c (right), with its conventional cell outlined. Polyhedra are drawn round Al, and the bonds of K are left out.

S17, with 48 atoms in the cell that was calculated:
Pm; a 4.824, b 12.941, c 8.431, α 90.0, β 90.0, γ 90.0
K 1a 0.496 0.000 0.186
K 1a 0.497 0.000 0.810
Gd 1b 0.514 0.500 0.168
Gd 1b 0.978 0.500 0.653
Al 2c 0.997 0.632 0.998
Al 2c 0.998 0.133 0.994
Al 2c 0.997 0.741 0.329
Al 2c 0.497 0.254 0.162
Al 2c 0.491 0.634 0.493
Al 2c 0.500 0.132 0.497
Al 2c 0.497 0.733 0.829
Al 2c 0.997 0.254 0.662
O 1b 0.969 0.500 0.017
O 1a 0.002 0.000 0.990
O 2c 0.360 0.649 0.001
O 2c 0.166 0.183 0.163
O 2c 0.666 0.183 0.327
O 2c 0.809 0.657 0.174
O 2c 0.322 0.652 0.309
O 2c 0.168 0.190 0.495
O 1b 0.516 0.500 0.481
O 1a 0.494 0.000 0.500
O 2c 0.855 0.653 0.501
O 2c 0.660 0.187 0.667
O 2c 0.169 0.188 0.829
O 2c 0.307 0.646 0.673
O 2c 0.825 0.649 0.814
O 2c 0.656 0.183 0.992
K has 9 O at 2.61–2.98 Å; Gd has 7 or 9 O at 2.44–2.92 Å (uncounted ones from 2.97); Al has 4 or 6 O at 1.71–1.97 Å.
Volume 10.97 Å³/atom. Energy +14.1 meV/atom.
By those neighbours, the K polyhedra share corners and faces with one another and form sheets; the Gd polyhedra share corners with one another and form chains; the Al polyhedra share corners and edges with one another and form a three-dimensional network. All the bonds between cations and anions together form a three-dimensional network.

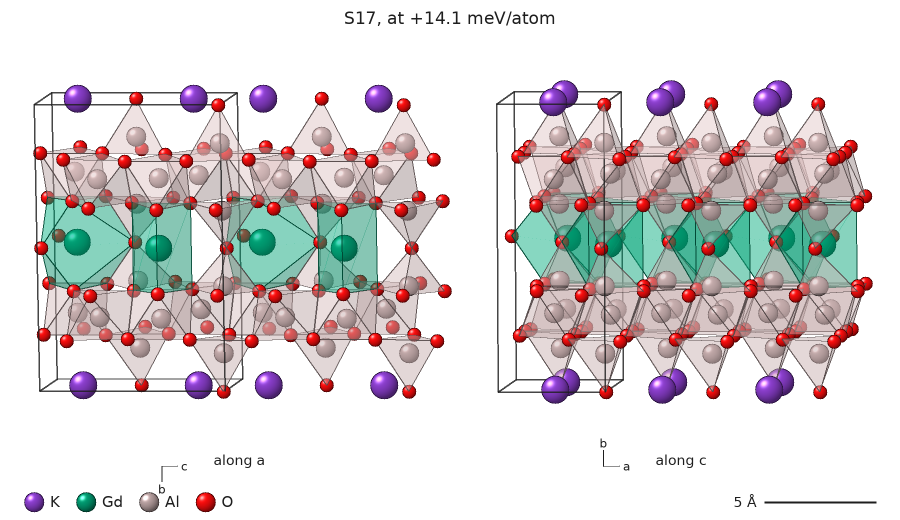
S17, at +14.1 meV/atom, seen along a (left) and along c (right), with its conventional cell outlined. Polyhedra are drawn round Gd and Al, and the bonds of K are left out.

S18, with 48 atoms in the cell that was calculated:
P1; a 4.824, b 8.430, c 13.824, α 72.2, β 80.0, γ 90.0
K 0.000 0.646 0.499
K 0.000 0.022 0.499
Gd 0.730 0.418 0.001
Gd 0.268 0.917 0.998
Al 0.435 0.768 0.632
Al 0.178 0.518 0.133
Al 0.317 0.650 0.867
Al 0.069 0.400 0.368
Al 0.872 0.541 0.755
Al 0.631 0.631 0.238
Al 0.869 0.869 0.762
Al 0.626 0.295 0.247
Al 0.935 0.268 0.632
Al 0.682 0.018 0.131
Al 0.810 0.152 0.865
Al 0.567 0.901 0.365
Al 0.374 0.041 0.752
Al 0.132 0.134 0.234
Al 0.368 0.370 0.762
Al 0.128 0.796 0.243
O 0.996 0.334 0.500
O 0.272 0.584 0.000
O 0.574 0.573 0.684
O 0.984 0.331 0.148
O 0.531 0.501 0.153
O 0.069 0.745 0.681
O 0.076 0.409 0.686
O 0.500 0.191 0.152
O 0.650 0.346 0.849
O 0.766 0.094 0.313
O 0.766 0.431 0.310
O 0.690 0.657 0.846
O 0.136 0.484 0.848
O 0.256 0.256 0.314
O 0.505 0.835 0.498
O 0.712 0.083 0.999
O 0.072 0.072 0.685
O 0.486 0.829 0.153
O 0.037 0.006 0.148
O 0.574 0.241 0.690
O 0.581 0.910 0.683
O 0.001 0.695 0.149
O 0.155 0.842 0.847
O 0.262 0.596 0.315
O 0.251 0.928 0.315
O 0.182 0.153 0.850
O 0.638 0.980 0.847
O 0.761 0.759 0.313
K has 9 O at 2.63–2.97 Å; Gd has 8 O at 2.42–2.84 Å; Al has 4 or 6 O at 1.71–1.99 Å.
Volume 10.97 Å³/atom. Energy +14.2 meV/atom.
By those neighbours, the K polyhedra share corners and faces with one another and form sheets; the Gd polyhedra share corners with one another and form chains; the Al polyhedra share corners and edges with one another and form a three-dimensional network. All the bonds between cations and anions together form a three-dimensional network.

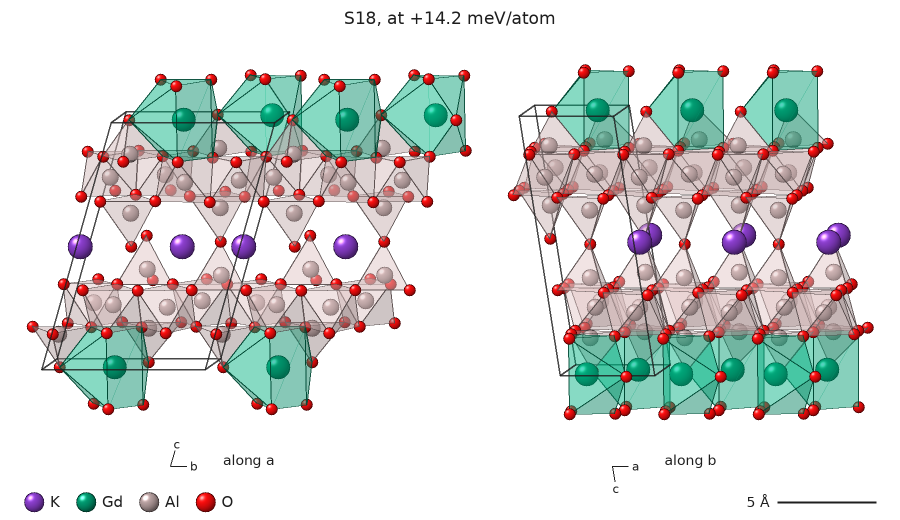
S18, at +14.2 meV/atom, seen along a (left) and along b (right), with its conventional cell outlined. Polyhedra are drawn round Gd and Al, and the bonds of K are left out.

S19, with 48 atoms in the cell that was calculated:
Cm; a 9.715, b 25.894, c 4.819, α 90.0, β 119.7, γ 90.0
K 2a 0.648 0.000 0.131
K 2a 0.024 0.000 0.507
Gd 4b 0.170 0.751 0.156
Al 4b 0.336 0.567 0.821
Al 4b 0.337 0.817 0.814
Al 4b 0.336 0.684 0.818
Al 4b 0.336 0.934 0.822
Al 4b 0.170 0.628 0.153
Al 4b 0.503 0.869 0.486
Al 4b 0.503 0.632 0.486
Al 4b 0.170 0.874 0.153
O 2a 0.336 0.000 0.816
O 4b 0.333 0.750 0.802
O 4b 0.168 0.593 0.819
O 4b 0.156 0.826 0.450
O 4b 0.331 0.825 0.173
O 4b 0.338 0.592 0.480
O 4b 0.005 0.593 0.158
O 4b 0.019 0.826 0.830
O 4b 0.022 0.675 0.832
O 4b 0.003 0.907 0.160
O 4b 0.339 0.905 0.492
O 4b 0.332 0.675 0.178
O 4b 0.159 0.673 0.454
O 4b 0.166 0.907 0.814
O 2a 0.836 0.000 0.824
K has 9 O at 2.63–2.96 Å; Gd has 9 O at 2.44–2.85 Å; Al has 4 or 6 O at 1.71–1.97 Å.
Volume 10.96 Å³/atom. Energy +14.3 meV/atom.
By those neighbours, the K polyhedra share corners and faces with one another and form sheets; the Gd polyhedra share corners with one another and form sheets; the Al polyhedra share corners and edges with one another and form a three-dimensional network. All the bonds between cations and anions together form a three-dimensional network.

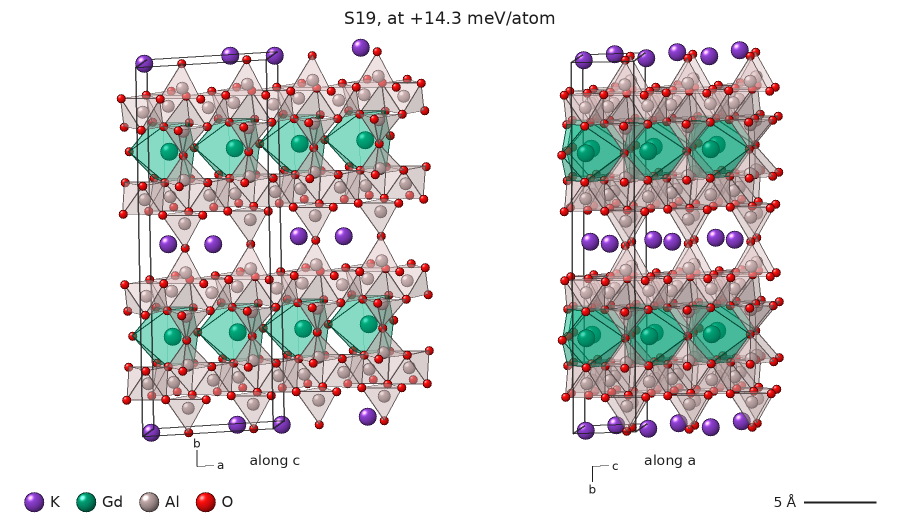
S19, at +14.3 meV/atom, seen along c (left) and along a (right), with its conventional cell outlined. Polyhedra are drawn round Gd and Al, and the bonds of K are left out.

S20, with 24 atoms in the cell that was calculated:
Fmm2; a 5.407, b 15.495, c 10.971, α 90.0, β 90.0, γ 90.0
K 4a 0.500 0.000 0.867
Gd 4a 0.000 0.000 0.652
Al 8c 0.000 0.313 0.000
Al 8b 0.750 0.250 0.748
Al 8c 0.500 0.385 0.873
Al 8c 0.000 0.386 0.632
O 8c 0.500 0.242 0.629
O 8c 0.000 0.243 0.869
O 16e 0.742 0.370 0.746
O 16e 0.242 0.382 0.502
O 4a 0.000 0.000 0.848
O 4a 0.500 0.000 0.640
K has 11 O at 2.49–2.78 Å; Gd has 5 O at 2.15–2.62 Å (uncounted ones from 2.71); Al has 4 or 6 O at 1.76–1.99 Å.
Volume 9.57 Å³/atom. Energy +14.6 meV/atom.
By those neighbours, the K polyhedra share corners with one another and form chains; no two Gd share an anion; the Al polyhedra share corners and edges with one another and form a three-dimensional network. All the bonds between cations and anions together form a three-dimensional network.

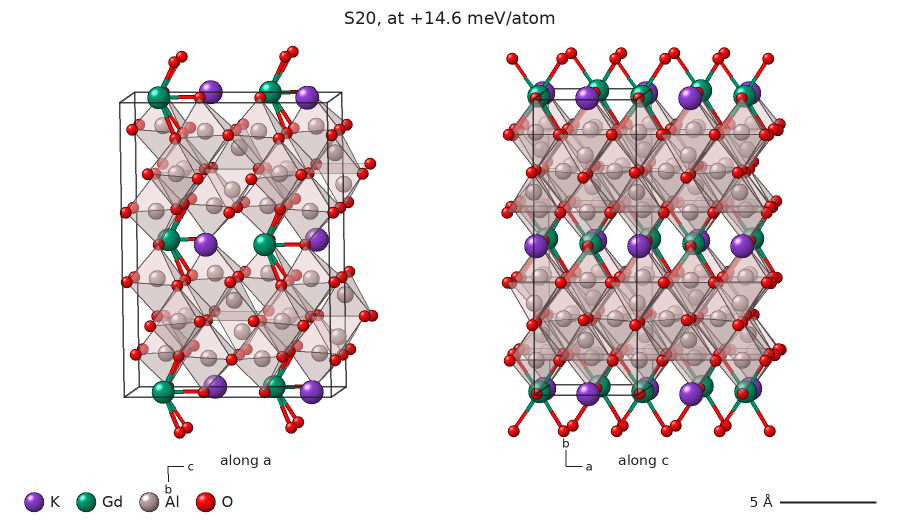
S20, at +14.6 meV/atom, seen along a (left) and along c (right), with its conventional cell outlined. Polyhedra are drawn round Al, and the bonds of K are left out.

S21, with 24 atoms in the cell that was calculated:
Cm; a 5.260, b 9.113, c 12.101, α 90.0, β 93.8, γ 90.0
K 2a 0.457 0.000 0.979
Gd 2a 0.009 0.000 0.511
Al 4b 0.132 0.176 0.136
Al 4b 0.528 0.170 0.668
Al 4b 0.887 0.186 0.898
Al 4b 0.487 0.169 0.351
O 4b 0.179 0.182 0.398
O 2a 0.627 0.000 0.389
O 4b 0.574 0.201 0.810
O 2a 0.933 0.000 0.894
O 4b 0.177 0.236 0.001
O 4b 0.332 0.316 0.614
O 2a 0.388 0.000 0.628
O 2a 0.034 0.000 0.146
O 4b 0.440 0.197 0.205
K has 9 O at 2.63–3.10 Å; Gd has 6 O at 2.32–2.41 Å; Al has 4 or 5 O at 1.69–1.96 Å.
Volume 12.06 Å³/atom. Energy +15.2 meV/atom.

S22, with 48 atoms in the cell that was calculated:
Pm; a 4.823, b 12.946, c 8.430, α 90.0, β 90.4, γ 90.0
K 1a 0.515 0.000 0.161
K 1b 0.079 0.500 0.711
Gd 1a 0.990 0.000 0.675
Gd 1b 0.019 0.500 0.305
Al 2c 0.004 0.868 0.991
Al 2c 0.993 0.368 0.000
Al 2c 0.508 0.751 0.830
Al 2c 0.492 0.254 0.160
Al 2c 0.497 0.867 0.501
Al 2c 0.503 0.367 0.489
Al 2c 0.995 0.757 0.327
Al 2c 0.006 0.253 0.662
O 1a 0.976 0.000 0.951
O 1b 0.022 0.500 0.037
O 2c 0.169 0.834 0.168
O 2c 0.335 0.324 0.990
O 2c 0.341 0.323 0.660
O 2c 0.658 0.824 0.328
O 2c 0.662 0.824 0.000
O 2c 0.835 0.332 0.821
O 1a 0.519 0.000 0.531
O 1b 0.459 0.500 0.462
O 2c 0.694 0.833 0.671
O 2c 0.862 0.342 0.493
O 2c 0.822 0.337 0.180
O 2c 0.180 0.839 0.810
O 2c 0.139 0.839 0.498
O 2c 0.306 0.333 0.318
K has 8 or 9 O at 2.65–3.14 Å; Gd has 8 O at 2.26–2.70 Å; Al has 4 or 6 O at 1.74–2.00 Å.
Volume 10.97 Å³/atom. Energy +15.2 meV/atom.

S23, with 48 atoms in the cell that was calculated:
Pm; a 4.826, b 12.937, c 8.427, α 90.0, β 90.5, γ 90.0
K 1b 0.512 0.500 0.167
K 1a 0.144 0.000 0.738
Gd 1b 0.987 0.500 0.679
Gd 1a 0.015 0.000 0.315
Al 2c 0.001 0.368 0.996
Al 2c 0.988 0.868 0.007
Al 2c 0.506 0.251 0.835
Al 2c 0.488 0.754 0.165
Al 2c 0.494 0.367 0.507
Al 2c 0.503 0.867 0.493
Al 2c 0.992 0.258 0.333
Al 2c 0.004 0.754 0.668
O 1b 0.972 0.500 0.956
O 1a 0.018 0.000 0.048
O 2c 0.166 0.333 0.173
O 2c 0.331 0.825 0.995
O 2c 0.341 0.822 0.664
O 2c 0.654 0.324 0.334
O 2c 0.659 0.324 0.006
O 2c 0.833 0.833 0.826
O 1b 0.519 0.500 0.537
O 1a 0.460 0.000 0.468
O 2c 0.693 0.333 0.677
O 2c 0.861 0.841 0.498
O 2c 0.818 0.837 0.187
O 2c 0.177 0.338 0.816
O 2c 0.136 0.340 0.504
O 2c 0.303 0.833 0.324
K has 6 or 9 O at 2.57–3.14 Å (uncounted ones from 3.18); Gd has 8 O at 2.26–2.68 Å; Al has 4 or 6 O at 1.74–2.00 Å.
Volume 10.96 Å³/atom. Energy +15.4 meV/atom.

S24, with 48 atoms in the cell that was calculated:
Cm; a 5.272, b 9.127, c 24.269, α 90.0, β 95.2, γ 90.0
K 2a 0.193 0.000 0.534
K 2a 0.551 0.000 0.016
Gd 2a 0.963 0.000 0.749
Gd 2a 0.025 0.000 0.248
Al 4b 0.361 0.676 0.936
Al 4b 0.436 0.172 0.670
Al 4b 0.494 0.169 0.828
Al 4b 0.671 0.187 0.553
Al 4b 0.420 0.676 0.434
Al 4b 0.495 0.170 0.170
Al 4b 0.623 0.686 0.055
Al 4b 0.555 0.169 0.328
O 4b 0.799 0.183 0.805
O 2a 0.353 0.000 0.809
O 2a 0.705 0.000 0.553
O 4b 0.397 0.207 0.599
O 4b 0.419 0.737 0.503
O 4b 0.637 0.316 0.698
O 2a 0.577 0.000 0.689
O 2a 0.956 0.000 0.930
O 4b 0.550 0.198 0.901
O 4b 0.360 0.683 0.304
O 2a 0.414 0.000 0.309
O 4b 0.442 0.201 0.098
O 2a 0.078 0.000 0.056
O 4b 0.326 0.736 0.003
O 4b 0.195 0.816 0.196
O 2a 0.638 0.000 0.189
O 2a 0.022 0.000 0.430
O 4b 0.613 0.201 0.400
K has 9 O at 2.60–3.11 Å; Gd has 6 O at 2.33–2.42 Å; Al has 4 or 5 O at 1.69–1.97 Å.
Volume 12.11 Å³/atom. Energy +15.7 meV/atom.

S25, with 24 atoms in the cell that was calculated:
Cm; a 5.301, b 9.102, c 12.234, α 90.0, β 98.7, γ 90.0
K 2a 0.714 0.000 0.929
Gd 2a 0.876 0.000 0.510
Al 4b 0.206 0.814 0.900
Al 4b 0.317 0.830 0.351
Al 4b 0.558 0.821 0.135
Al 4b 0.437 0.827 0.666
O 4b 0.609 0.316 0.611
O 2a 0.562 0.000 0.634
O 4b 0.295 0.204 0.207
O 2a 0.650 0.000 0.137
O 4b 0.473 0.748 0.001
O 4b 0.647 0.182 0.399
O 2a 0.197 0.000 0.389
O 2a 0.176 0.000 0.899
O 4b 0.458 0.784 0.807
K has 9 O at 2.53–2.83 Å; Gd has 6 O at 2.33–2.42 Å; Al has 4 or 5 O at 1.70–1.95 Å.
Volume 12.16 Å³/atom. Energy +15.9 meV/atom.

S26, with 24 atoms in the cell that was calculated:
Cm; a 5.281, b 9.138, c 12.180, α 90.0, β 96.8, γ 90.0
K 2a 0.371 0.000 0.071
Gd 2a 0.168 0.000 0.501
Al 4b 0.352 0.314 0.109
Al 4b 0.709 0.830 0.660
Al 4b 0.587 0.325 0.873
Al 4b 0.631 0.828 0.344
O 2a 0.774 0.000 0.382
O 4b 0.335 0.816 0.398
O 4b 0.775 0.202 0.804
O 2a 0.186 0.000 0.863
O 4b 0.594 0.737 0.010
O 2a 0.566 0.000 0.622
O 4b 0.510 0.683 0.612
O 2a 0.885 0.000 0.109
O 4b 0.583 0.793 0.202
K has 9 O at 2.61–2.81 Å; Gd has 6 O at 2.33–2.41 Å; Al has 4 or 5 O at 1.70–1.92 Å.
Volume 12.16 Å³/atom. Energy +16.0 meV/atom.

S27, with 48 atoms in the cell that was calculated:
P1; a 4.817, b 8.441, c 13.815, α 72.4, β 80.2, γ 89.8
K 0.843 0.085 0.749
K 0.622 0.790 0.251
Gd 0.143 0.304 0.248
Gd 0.855 0.686 0.749
Al 0.683 0.193 0.118
Al 0.953 0.446 0.617
Al 0.803 0.312 0.882
Al 0.060 0.556 0.380
Al 0.251 0.083 0.002
Al 0.998 0.168 0.502
Al 0.749 0.922 0.998
Al 0.499 0.337 0.498
Al 0.200 0.693 0.117
Al 0.448 0.939 0.616
Al 0.319 0.812 0.880
Al 0.563 0.065 0.382
Al 0.748 0.583 0.004
Al 0.511 0.663 0.503
Al 0.253 0.420 0.994
Al 0.014 0.836 0.492
O 0.152 0.583 0.248
O 0.853 0.416 0.750
O 0.055 0.216 0.092
O 0.631 0.132 0.572
O 0.132 0.288 0.580
O 0.039 0.881 0.077
O 0.536 0.034 0.083
O 0.634 0.460 0.572
O 0.440 0.286 0.927
O 0.870 0.361 0.409
O 0.352 0.218 0.416
O 0.959 0.121 0.923
O 0.464 0.967 0.918
O 0.381 0.544 0.424
O 0.590 0.159 0.250
O 0.436 0.849 0.748
O 0.566 0.716 0.074
O 0.139 0.641 0.588
O 0.660 0.783 0.582
O 0.521 0.388 0.086
O 0.045 0.537 0.078
O 0.101 0.954 0.590
O 0.947 0.793 0.902
O 0.384 0.870 0.426
O 0.878 0.715 0.416
O 0.479 0.616 0.914
O 0.957 0.470 0.918
O 0.909 0.048 0.410
K has 8 or 9 O at 2.61–3.11 Å; Gd has 7 or 8 O at 2.27–2.69 Å (uncounted ones from 2.73); Al has 4 or 6 O at 1.73–2.07 Å.
Volume 10.98 Å³/atom. Energy +16.7 meV/atom.

S28, with 48 atoms in the cell that was calculated:
P1; a 5.279, b 5.281, c 24.291, α 85.7, β 89.2, γ 60.2
K 0.340 0.698 0.998
K 0.658 0.190 0.535
Gd 0.004 0.102 0.749
Gd 0.665 0.306 0.250
Al 0.660 0.792 0.670
Al 0.679 0.741 0.827
Al 0.024 0.368 0.931
Al 0.317 0.479 0.670
Al 0.375 0.810 0.553
Al 0.342 0.404 0.827
Al 0.003 0.555 0.553
Al 0.048 0.881 0.435
Al 0.326 0.004 0.173
Al 0.980 0.375 0.068
Al 0.349 0.934 0.328
Al 0.697 0.582 0.435
Al 0.989 0.667 0.173
Al 0.645 0.040 0.069
Al 0.010 0.612 0.329
Al 0.689 0.032 0.931
O 0.374 0.714 0.808
O 0.631 0.084 0.802
O 0.005 0.453 0.803
O 0.156 0.183 0.552
O 0.697 0.747 0.599
O 0.150 0.729 0.503
O 0.616 0.495 0.698
O 0.356 0.128 0.688
O 0.987 0.756 0.697
O 0.675 0.677 0.503
O 0.973 0.087 0.915
O 0.743 0.712 0.900
O 0.281 0.579 0.599
O 0.354 0.321 0.900
O 0.049 0.913 0.303
O 0.312 0.281 0.311
O 0.678 0.651 0.304
O 0.699 0.317 0.086
O 0.924 0.695 0.100
O 0.634 0.008 0.000
O 0.292 0.696 0.192
O 0.038 0.323 0.199
O 0.663 0.952 0.197
O 0.030 0.405 0.000
O 0.772 0.233 0.430
O 0.362 0.839 0.400
O 0.315 0.088 0.100
O 0.956 0.652 0.400
K has 9 or 12 O at 2.63–3.31 Å; Gd has 6 O at 2.33–2.41 Å; Al has 4 or 5 O at 1.70–1.92 Å.
Volume 12.20 Å³/atom. Energy +16.8 meV/atom.

S29, with 48 atoms in the cell that was calculated:
P1; a 5.261, b 5.262, c 24.313, α 88.5, β 86.5, γ 60.4
K 0.476 0.561 0.998
K 0.945 0.899 0.535
Gd 0.198 0.905 0.749
Gd 0.077 0.892 0.250
Al 0.889 0.560 0.670
Al 0.839 0.579 0.828
Al 0.142 0.261 0.935
Al 0.545 0.247 0.670
Al 0.655 0.527 0.553
Al 0.501 0.240 0.827
Al 0.283 0.272 0.553
Al 0.380 0.547 0.436
Al 0.772 0.559 0.172
Al 0.118 0.251 0.063
Al 0.728 0.555 0.329
Al 0.028 0.248 0.435
Al 0.434 0.220 0.172
Al 0.768 0.901 0.063
Al 0.389 0.232 0.329
Al 0.793 0.912 0.935
O 0.539 0.545 0.809
O 0.804 0.912 0.802
O 0.174 0.278 0.804
O 0.436 0.899 0.552
O 0.956 0.485 0.599
O 0.452 0.424 0.503
O 0.833 0.275 0.698
O 0.577 0.903 0.688
O 0.205 0.535 0.697
O 0.977 0.373 0.503
O 0.083 0.972 0.928
O 0.875 0.582 0.899
O 0.541 0.316 0.599
O 0.482 0.187 0.899
O 0.438 0.523 0.303
O 0.699 0.894 0.311
O 0.067 0.261 0.304
O 0.055 0.962 0.070
O 0.828 0.574 0.100
O 0.624 0.964 0.000
O 0.733 0.254 0.192
O 0.473 0.885 0.199
O 0.100 0.516 0.197
O 0.073 0.412 0.000
O 0.104 0.896 0.430
O 0.709 0.492 0.401
O 0.435 0.180 0.100
O 0.304 0.301 0.401
K has 6 or 9 O at 2.60–2.84 Å; Gd has 6 O at 2.33–2.41 Å; Al has 4 or 5 O at 1.70–1.92 Å.
Volume 12.17 Å³/atom. Energy +16.9 meV/atom.

S30, with 48 atoms in the cell that was calculated:
Cm; a 5.277, b 9.136, c 24.308, α 90.0, β 95.2, γ 90.0
K 2a 0.839 0.000 0.461
K 2a 0.329 0.000 0.963
Gd 2a 0.415 0.000 0.250
Gd 2a 0.920 0.000 0.748
Al 4b 0.307 0.186 0.445
Al 4b 0.382 0.669 0.170
Al 4b 0.642 0.676 0.062
Al 4b 0.442 0.673 0.328
Al 4b 0.792 0.186 0.944
Al 4b 0.384 0.170 0.669
Al 4b 0.659 0.176 0.562
Al 4b 0.458 0.172 0.827
O 2a 0.799 0.000 0.311
O 4b 0.241 0.816 0.300
O 2a 0.023 0.000 0.189
O 2a 0.247 0.000 0.067
O 4b 0.596 0.763 0.494
O 4b 0.580 0.817 0.194
O 4b 0.363 0.300 0.097
O 2a 0.337 0.000 0.444
O 4b 0.497 0.711 0.398
O 2a 0.584 0.000 0.808
O 4b 0.637 0.684 0.800
O 4b 0.382 0.798 0.597
O 2a 0.764 0.000 0.567
O 4b 0.582 0.262 0.994
O 2a 0.259 0.000 0.688
O 4b 0.708 0.817 0.693
O 2a 0.827 0.000 0.944
O 4b 0.480 0.208 0.898
K has 9 O at 2.60–2.84 Å; Gd has 6 O at 2.33–2.42 Å; Al has 4 or 5 O at 1.70–1.92 Å.
Volume 12.16 Å³/atom. Energy +17.0 meV/atom.

S31, with 24 atoms in the cell that was calculated:
Cm; a 5.273, b 9.133, c 12.222, α 90.0, β 97.7, γ 90.0
K 2a 0.621 0.000 0.923
Gd 2a 0.825 0.000 0.500
Al 4b 0.636 0.314 0.890
Al 4b 0.275 0.831 0.341
Al 4b 0.404 0.324 0.125
Al 4b 0.379 0.827 0.657
O 4b 0.552 0.316 0.602
O 2a 0.504 0.000 0.623
O 4b 0.219 0.200 0.196
O 2a 0.802 0.000 0.133
O 4b 0.398 0.738 0.989
O 4b 0.603 0.183 0.389
O 2a 0.154 0.000 0.380
O 2a 0.105 0.000 0.889
O 4b 0.397 0.789 0.797
K has 9 O at 2.62–2.83 Å; Gd has 6 O at 2.33–2.42 Å; Al has 4 or 5 O at 1.70–1.92 Å.
Volume 12.15 Å³/atom. Energy +17.8 meV/atom.

S32, with 48 atoms in the cell that was calculated:
Pm; a 4.809, b 12.968, c 8.459, α 90.0, β 90.0, γ 90.0
K 1a 0.410 0.000 0.753
K 1b 0.419 0.500 0.711
Gd 1a 0.900 0.000 0.243
Gd 1b 0.440 0.500 0.107
Al 2c 0.908 0.132 0.918
Al 2c 0.421 0.632 0.416
Al 2c 0.903 0.369 0.915
Al 2c 0.428 0.868 0.416
Al 2c 0.415 0.246 0.083
Al 2c 0.916 0.745 0.250
Al 2c 0.417 0.251 0.747
Al 2c 0.913 0.753 0.584
O 1a 0.894 0.000 0.961
O 1b 0.441 0.500 0.378
O 2c 0.088 0.172 0.750
O 2c 0.761 0.679 0.417
O 2c 0.739 0.669 0.741
O 2c 0.589 0.166 0.594
O 2c 0.564 0.176 0.915
O 2c 0.243 0.674 0.584
O 2c 0.728 0.336 0.095
O 2c 0.067 0.843 0.407
O 2c 0.083 0.829 0.092
O 2c 0.249 0.331 0.239
O 2c 0.265 0.346 0.924
O 2c 0.603 0.836 0.237
O 1a 0.468 0.000 0.385
O 1b 0.843 0.500 0.942
K has 8 or 9 O at 2.64–3.12 Å; Gd has 8 O at 2.30–2.71 Å; Al has 4 or 6 O at 1.74–2.08 Å.
Volume 10.99 Å³/atom. Energy +17.9 meV/atom.

The lowest state's formation energy from the elements is -3.366 eV per atom. It lies at +54.3 meV/atom against the lowest mixture of the competing phases that were tried. At 0 K in this potential, KGdAl8O14 is unstable against decomposition into GdAlO3, KAlO2 and KAl11O17. In this potential, at 100, 200, 300, 450, 600, 750 and 900 K KGdAl8O14 is unstable, and would split into GdAlO3, KAl11O17 and KAlO2.
